# Bound pairs of defects: Ce2CuSi3S9F, polymorph F1

The nominal charges in Ce2CuSi3S9F are Ce +3, Cu +1, Si +4, S -2 and F -1.

Defects of opposite charge attract, and two antisites that undo each other can sit side by side. So the cheapest neutral exchanges or pairs of vacancies were put in one cell and relaxed, the first on its chosen site and the second on the nearest site of its kind. A vacancy near its own interstitial wasn't tried. Such a pair may heal, but where it doesn't it can be much cheaper than the two apart. Such a cell is neutral, but its dipole still meets its images. That is taken away as for two point charges, of the size that the two have when apart, in the static permittivity, and half of it joins the error bar, taken at their nominal charges if those are larger.

The supercell of 64 atoms, the settings of VASP's r²SCAN+rVV10+U, the formation energy and the crystal's chemical potentials are those of the native point defects. There the perfect cell's energy was −772.2911 eV, and the band edges gave E_v = 4.117 eV and a gap of 2.14 eV.

## The Ce-on-Cu antisite with the Cu-on-Ce antisite

The two sites are 4.63 Å apart in the perfect crystal. VASP printed this energy after each step of the relaxation, in eV, and then these last iterations.

```
   1 F= -.76156960E+03 E0= -.76156960E+03  d E =-.292959E-12  mag=    -0.0000
   1 F= -.76665147E+03 E0= -.76665147E+03  d E =-.766651E+03  mag=    -0.0000
   2 F= -.76807599E+03 E0= -.76807599E+03  d E =-.768076E+03  mag=    -0.0000
   3 F= -.76891511E+03 E0= -.76891511E+03  d E =-.768915E+03  mag=    -0.0000
   4 F= -.76933920E+03 E0= -.76933920E+03  d E =-.769339E+03  mag=    -0.0000
   5 F= -.76946609E+03 E0= -.76946609E+03  d E =-.769466E+03  mag=     0.0000
   6 F= -.76963026E+03 E0= -.76963026E+03  d E =-.769630E+03  mag=    -0.0000
   7 F= -.76984170E+03 E0= -.76984170E+03  d E =-.769842E+03  mag=    -0.0000
   8 F= -.76994386E+03 E0= -.76994386E+03  d E =-.769944E+03  mag=    -0.0000
   9 F= -.77011301E+03 E0= -.77011301E+03  d E =-.770113E+03  mag=     0.0000
  10 F= -.77022999E+03 E0= -.77022999E+03  d E =-.770230E+03  mag=     0.0000
  11 F= -.77038430E+03 E0= -.77038430E+03  d E =-.770384E+03  mag=     0.0000
  12 F= -.77049420E+03 E0= -.77049420E+03  d E =-.770494E+03  mag=     0.0000
  13 F= -.77051777E+03 E0= -.77051777E+03  d E =-.770518E+03  mag=     0.0000
  14 F= -.77048859E+03 E0= -.77048859E+03  d E =-.770489E+03  mag=     0.0000
  15 F= -.77059404E+03 E0= -.77059404E+03  d E =-.770594E+03  mag=     0.0000
  16 F= -.77060320E+03 E0= -.77060320E+03  d E =-.770603E+03  mag=    -0.0000
  17 F= -.77061009E+03 E0= -.77061009E+03  d E =-.770610E+03  mag=     0.0000
  18 F= -.77061536E+03 E0= -.77061536E+03  d E =-.770615E+03  mag=    -0.0000
  19 F= -.77062177E+03 E0= -.77062177E+03  d E =-.770622E+03  mag=    -0.0000
  20 F= -.77063503E+03 E0= -.77063503E+03  d E =-.770635E+03  mag=    -0.0000
  21 F= -.77064151E+03 E0= -.77064151E+03  d E =-.770642E+03  mag=     0.0000
  22 F= -.77064455E+03 E0= -.77064455E+03  d E =-.770645E+03  mag=     0.0000
  23 F= -.77065657E+03 E0= -.77065657E+03  d E =-.770657E+03  mag=    -0.0000
  24 F= -.77066130E+03 E0= -.77066130E+03  d E =-.770661E+03  mag=    -0.0000
  25 F= -.77066880E+03 E0= -.77066880E+03  d E =-.770669E+03  mag=     0.0000
  26 F= -.77067246E+03 E0= -.77067246E+03  d E =-.770672E+03  mag=    -0.0000
  27 F= -.77067809E+03 E0= -.77067809E+03  d E =-.770678E+03  mag=    -0.0000
  28 F= -.77067934E+03 E0= -.77067934E+03  d E =-.770679E+03  mag=    -0.0000
  29 F= -.77067999E+03 E0= -.77067999E+03  d E =-.770680E+03  mag=    -0.0000
  30 F= -.77068405E+03 E0= -.77068405E+03  d E =-.770684E+03  mag=    -0.0000
  31 F= -.77068336E+03 E0= -.77068336E+03  d E =-.770683E+03  mag=    -0.0000
  32 F= -.77068559E+03 E0= -.77068559E+03  d E =-.770686E+03  mag=    -0.0000
  33 F= -.77068242E+03 E0= -.77068242E+03  d E =-.770682E+03  mag=    -0.0000
  34 F= -.77068872E+03 E0= -.77068872E+03  d E =-.770689E+03  mag=    -0.0000
  35 F= -.77068581E+03 E0= -.77068581E+03  d E =-.770686E+03  mag=    -0.0000
  36 F= -.77069420E+03 E0= -.77069420E+03  d E =-.770694E+03  mag=    -0.0000
  37 F= -.77069011E+03 E0= -.77069011E+03  d E =-.770690E+03  mag=    -0.0000
  38 F= -.77069513E+03 E0= -.77069513E+03  d E =-.770695E+03  mag=    -0.0000
  39 F= -.77068795E+03 E0= -.77068795E+03  d E =-.770688E+03  mag=    -0.0000
  40 F= -.77069715E+03 E0= -.77069715E+03  d E =-.770697E+03  mag=    -0.0000
  41 F= -.77068661E+03 E0= -.77068661E+03  d E =-.770687E+03  mag=    -0.0000
  42 F= -.77069775E+03 E0= -.77069775E+03  d E =-.770698E+03  mag=    -0.0000
  43 F= -.77067804E+03 E0= -.77067804E+03  d E =-.770678E+03  mag=    -0.0000
   1 F= -.77067963E+03 E0= -.77067963E+03  d E =-.724038E-16  mag=    -0.0000
   1 F= -.77070219E+03 E0= -.77070219E+03  d E =-.540168E-16  mag=    -0.0000

       N       E                     dE             d eps       ncg     rms          rms(c)
DAV:   1    -0.770702144590E+03   -0.77070E+03   -0.96319E-04   496   0.185E-01    0.363E-02
DAV:   2    -0.770702173351E+03   -0.28761E-04   -0.33411E-04   480   0.868E-02    0.286E-02
DAV:   3    -0.770702191217E+03   -0.17866E-04   -0.17013E-04   480   0.578E-02
   1 F= -.77070219E+03 E0= -.77070219E+03  d E =-.540168E-16  mag=    -0.0000

  free  energy   TOTEN  =      -770.70219122 eV
  energy  without entropy=     -770.70219122  energy(sigma->0) =     -770.70219122
```

With the other k-point the same atoms gave this.

```
   1 F= -.77060924E+03 E0= -.77060924E+03  d E =-.298020E-11  mag=    -0.0000
```

Among the native defects, the two relaxed states gave these values.

| State | E_defect − E_perfect (eV) | Far atoms' constant (V) | E_corr (eV) | E_f against the pure elements, at E_F = 0 (eV) |
|---|---|---|---|---|
| Ce-on-Cu antisite at +2 | −33.447 | −0.157 | 1.048 | −6.36 |
| Cu-on-Ce antisite at −2 | 34.813 | 0.125 | 0.983 | 9.76 |

The pair's cell lies −770.7022 − (−772.2911) = 1.589 eV from the perfect one, and its largest force ended at 0.077 eV/Å. The relaxation and the second sampling of k took 256 min of wall time on 16 CPU cores. Far apart the two are cheapest at charges +2 and −2, where they cost (−33.447) + (1.048) + (34.813) + (0.983) = 3.397 eV, counting each one's difference and its correction. Two such point charges attract by 1.523 eV among their images and by 1.229 eV alone, so +0.294 eV is added to the pair's cell. Their binding energy is 3.397 − (1.883) = 1.51 ± 0.28 eV, where a positive value means that they attract. The error bar covers the k-points, the corrections and the three relaxations, and leaves out strain between images and the functional. An exchange adds and removes nothing, so the pair costs 1.88 eV under any conditions.

At the undoped crystal's Fermi level at 600 K a lone defect can take another charge. In their lowest charges there, the two cost 3.04 eV when fixed by the rival phases, so against those the neutral pair is bound by 1.16 eV. A charged pair wasn't tried, and could bind more.

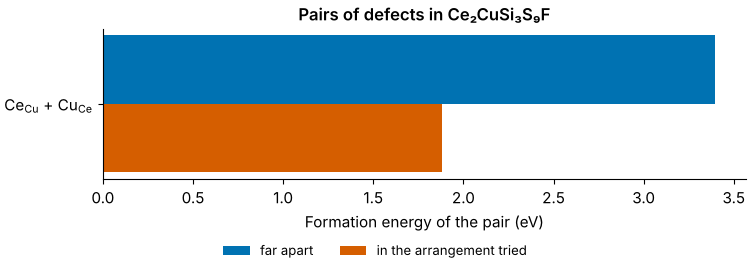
Each neutral pair's formation energy with its two defects far apart, and with the second on the nearest site of its kind to the first one's chosen site, which needn't be the closest pair in the crystal. The difference is their binding energy. A subscript is the site.

One arrangement of each pair was tried: the first defect on its chosen site, and the second on the nearest to that, which needn't be its own best. Another may bind more strongly.
